# Isotope shifts of the vibrations: Li4Fe2SnBr14, polymorph S90

The nominal charges in Li4Fe2SnBr14 are Li +1, Fe +3, Sn +4 and Br -1.

The modes are from r²SCAN+rVV10 with a Hubbard U of 4.03 eV on Fe, in our DFT code. The log of the vibrations tells of the spins and the U.

Changing an isotope changes the masses and leaves the force constants alone, so the shifts show which atoms each line belongs to. The dynamical matrix was built again from the force constants that were calculated for the vibrations at Γ, with each of the elements below in turn given another mass, and modes were paired by the overlap of their eigenvectors. A star marks a pair whose squared overlap is under 0.7, where the new mass mixes neighbouring modes and the shift means little. The masses are physical constants.

| Element | Usual mass (amu) | Substituted mass (amu) |
| --- | --- | --- |
| Li | 6.940 | 6.015 |
| Fe | 55.845 | 56.935 |
| Br | 79.904 | 80.916 |
| Sn | 118.710 | 123.905 |

| cm⁻¹ | Symmetry | Li's share (%), and shift with ⁶Li (cm⁻¹) | Fe's share (%), and shift with ⁵⁷Fe (cm⁻¹) | Br's share (%), and shift with ⁸¹Br (cm⁻¹) | Sn's share (%), and shift with ¹²⁴Sn (cm⁻¹) |
| --- | --- | --- | --- | --- | --- |
| 35.4 | Ag | 2, 0.04 | 10, -0.03 | 89, -0.20 | 0, 0.00 |
| 38.0 | Au | 1, 0.02 | 6, -0.02 | 78, -0.19 | 15, -0.12 |
| 41.8 | Au | 1, 0.02 | 6, -0.02 | 81, -0.21 | 12, -0.11 |
| 42.7 | Ag | 1, 0.03 | 16, -0.07 | 83, -0.22 | 0, 0.00 |
| 51.0 | Ag | 3, 0.09 | 2, -0.01 | 95, -0.30 | 0, 0.00 |
| 52.9 | Au | 1, 0.02 | 5, -0.02 | 91, -0.30 | 4, -0.04 |
| 55.4 | Au | 1, 0.04 | 1, -0.01 | 97, -0.34 | 1, -0.01 |
| 56.3 | Ag | 2, 0.06 | 13, -0.07 | 85, -0.30 | 0, 0.00 |
| 60.0 | Ag | 0, 0.01 | 6, -0.03 | 94, -0.35 | 0, 0.00 |
| 61.7 | Au | 1, 0.04 | 4, -0.03 | 89, -0.34 | 6, -0.08 |
| 62.5 | Ag | 3, 0.10 | 0, 0.00 | 97, -0.38 | 0, 0.00 |
| 65.4 | Ag | 1, 0.06 | 13, -0.08 | 86, -0.35 | 0, 0.00 |
| 65.6 | Au | 1, 0.05 | 4, -0.02 | 87, -0.36 | 8, -0.12 |
| 68.1 | Ag | 1, 0.03 | 1, -0.01 | 98, -0.42 | 0, 0.00 |
| 69.2 | Ag | 2, 0.08 | 3, -0.02 | 95, -0.41 | 0, 0.00 |
| 74.1 | Ag | 1, 0.05 | 1, -0.01 | 98, -0.46 | 0, 0.00 |
| 77.1 | Au | 3, 0.15 | 4, -0.03 | 87, -0.42 | 6, -0.11 |
| 77.9 | Au | 3, 0.16 | 0, 0.00 | 95, -0.46 | 2, -0.03 |
| 78.8 | Au | 3, 0.16 | 1, -0.01 | 96, -0.47 | 0, 0.00 |
| 80.8 | Ag | 1, 0.06 | 6, -0.05 | 93, -0.47 | 0, 0.00 |
| 83.9 | Au | 1, 0.05 | 5, -0.04 | 93, -0.49 | 0, 0.00 |
| 85.0 | Ag | 1, 0.04 | 8, -0.06 | 91, -0.49 | 0, 0.00 |
| 88.2 | Au | 2, 0.11 | 12, -0.10 | 82, -0.45 | 5, -0.10 |
| 92.3 | Au | 3, 0.18 | 11, -0.10 | 83, -0.48 | 3, -0.06 |
| 92.3 | Ag | 3, 0.18 | 10, -0.09 | 87, -0.51 | 0, 0.00 |
| 93.1 | Au | 0, 0.03 | 11, -0.10 | 89, -0.52 | 0, 0.00 |
| 95.8 | Ag | 3, 0.19 | 9, -0.08 | 88, -0.53 | 0, 0.00 |
| 98.8 | Au | 4, 0.27 | 4, -0.04 | 78, -0.49 | 14, -0.30 |
| 99.9 | Au | 0, 0.03 | 3, -0.03 | 95, -0.59 | 2, -0.05 |
| 106.8 | Ag | 2, 0.11 | 2, -0.02 | 97, -0.65 | 0, 0.00 |
| 111.2 | Ag | 1, 0.08 | 2, -0.02 | 97, -0.68 | 0, 0.00 |
| 111.4 | Au | 2, 0.11 | 1, -0.01 | 68, -0.47 | 30, -0.72 |
| 116.3 | Au | 2, 0.11 | 1, -0.01 | 76, -0.55 | 22, -0.55 |
| 117.2 | Ag | 0, 0.03 | 0, 0.00 | 99, -0.73 | 0, 0.00 |
| 143.4 | Ag | 7, 0.61 | 0, 0.00 | 93, -0.84 | 0, 0.00 |
| 145.0 | Ag | 5, 0.42 | 0, 0.00 | 95, -0.87 | 0, 0.00 |
| 175.5 | Ag | 89, 11.58 | 1, -0.02 | 10, -0.11 | 0, 0.00 |
| 175.8 | Au | 74, 7.68* | 1, -0.01 | 20, -0.23 | 4, -0.18 |
| 180.2 | Ag | 0, -0.04 | 0, 0.00 | 100, -1.12 | 0, 0.00 |
| 182.4 | Au | 37, 5.52* | 2, -0.03 | 41, -0.47 | 20, -0.79 |
| 191.2 | Au | 27, 3.35 | 1, -0.02 | 50, -0.61 | 21, -0.91 |
| 193.9 | Ag | 78, 12.07 | 4, -0.08 | 18, -0.24 | 0, 0.00 |
| 196.9 | Au | 19, 1.53 | 1, -0.01 | 67, -0.85 | 14, -0.63 |
| 198.3 | Ag | 10, 0.14 | 2, -0.03 | 88, -1.08 | 0, 0.00 |
| 199.0 | Au | 25, 4.16 | 1, -0.02 | 56, -0.66 | 18, -0.69 |
| 208.1 | Au | 85, 13.08 | 2, -0.05 | 10, -0.13 | 3, -0.11 |
| 213.9 | Ag | 90, 14.18 | 2, -0.03 | 9, -0.11 | 0, 0.00 |
| 222.5 | Au | 78, 12.86 | 1, -0.03 | 16, -0.22 | 5, -0.23 |
| 226.7 | Ag | 81, 13.18 | 5, -0.10 | 14, -0.20 | 0, 0.00 |
| 239.7 | Au | 44, 7.96 | 13, -0.31 | 23, -0.34 | 20, -0.97 |
| 243.9 | Au | 59, 11.78 | 2, -0.06 | 17, -0.25 | 22, -1.10 |
| 256.0 | Ag | 86, 14.40 | 6, -0.15 | 9, -0.14 | 0, 0.00 |
| 266.3 | Ag | 82, 15.14* | 9, -0.23 | 10, -0.16 | 0, 0.00 |
| 274.4 | Ag | 21, 6.04* | 53, -1.40 | 26, -0.44 | 0, 0.00 |
| 277.7 | Au | 68, 10.03* | 9, -0.27 | 12, -0.21 | 11, -0.64 |
| 282.7 | Au | 32, 8.92* | 44, -1.15 | 21, -0.38 | 3, -0.17 |
| 294.5 | Au | 13, 6.21* | 57, -1.58 | 28, -0.52 | 2, -0.11 |
| 299.6 | Ag | 14, 3.12 | 59, -1.69 | 27, -0.51 | 0, 0.00 |
| 302.9 | Ag | 13, 5.38 | 60, -1.72 | 27, -0.51 | 0, 0.00 |
| 305.6 | Au | 3, 1.06 | 65, -1.90 | 32, -0.61 | 0, -0.02 |

For a small change of mass, or a mode that the element dominates, and unless the mode mixes with a near one of its own symmetry, a shift is close to ω[√(1 − s(1 − m/m′)) − 1], where m and m′ are the two masses and s is the element's share of the kinetic energy. That is exact for a diatomic molecule, and for any mode to first order in the change of mass. For the mode at 256 cm⁻¹ (Ag) with ⁶Li that is 256.0 × [√(1 − 0.855 × -0.1538) − 1] = 16.32 cm⁻¹, against 14.40 from the whole matrix. The shifts are harmonic, and leave out the change of volume and the disorder of a mixture of isotopes.

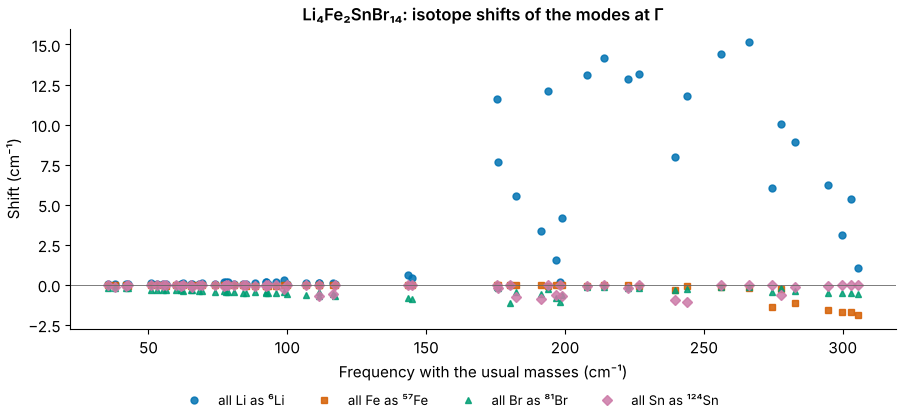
How far each real mode at Γ of polymorph S90 of Li4Fe2SnBr14 moves when all atoms of one element are given another isotope's mass.
